# The electronic properties of each polymorph of Sr3Sn2Mo7O28

The nominal charges in Sr3Sn2Mo7O28 are Sr +2, Sn +4, Mo +6 and O -2. A search with a learned interatomic potential found its low states, of which a few were chosen to stand for the rest. The states were relaxed in DFT (VASP 6.6.1, r²SCAN+rVV10, PAW, a cutoff of 600 eV, no spin-orbit coupling and no U), keeping their symmetry. They were picked by the potential's energies, as the lowest states of the close polymorphs and of some unlike ones, with samples of the orderings, so some low states are left out. The relaxations used a coarser k-mesh than the final energies and bands. A structure is given by its space group, its conventional cell in Å and degrees, and one atom of each site, with its Wyckoff position and fractional coordinates. Wave vectors and meshes refer to the primitive cell that was calculated, which isn't always the one printed. An atom's neighbours are those within 1.2 times the distance of its nearest, with each distance scaled by the two atoms' covalent radii, and any within the sum of those radii.

The states, with their space group (at a looser tolerance than in the listed structures), their energy in meV per atom above the lowest in DFT and in the learned potential, their volume in Å³/atom, and their r²SCAN+rVV10 gap in eV:
F1-1 (one ordering of polymorph F1), P1: 0.0, 0.0, 12.85, 2.81 (4.66 in the hybrid)
F1-2 (an ordering of polymorph F1), P1: +1.0, +0.7, 12.71, 2.57 (4.39 in the hybrid)
S44 (an ordered state), P1: +21.3, +16.4, 13.50, 2.70 (4.56 in the hybrid)
S37 (an ordered state), P1: +23.1, +14.8, 16.59, 3.88 (5.81 in the hybrid)
S55 (an ordered state that relaxes into another polymorph), P1: +23.1, +17.6, 16.62, 3.90 (5.82 in the hybrid)
S45 (an ordered state), P1: +25.4, +16.6, 16.48, 3.80 (5.72 in the hybrid)
S33 (an ordered state), P1: +25.9, +13.8, 16.63, 3.79 (5.72 in the hybrid)
S62 (an ordered state), P1: +28.1, +18.2, 16.10, 3.73 (5.65 in the hybrid)
S71 (an ordered state), P1: +29.0, +19.0, 16.27, 3.78 (5.69 in the hybrid)
S57 (an ordered state), P1: +29.4, +17.9, 16.57, 3.60 (5.51 in the hybrid)
F1-SQS (a special quasirandom structure of polymorph F1), P1: +100.3, +117.2, 13.10, 0.89 (2.48 in the hybrid)
The hybrid's share of exact exchange is 1/ε∞. For S33, S44, F1-2, S37, S57, S62, S45, S55 and S71 it was taken from another low structure's ε∞. Any other ordering takes its framework's.

The polymorphs in DFT, with the static energy of the lowest state calculated for each, in meV per atom above the lowest of all and then against the competing mixture:
F1: 0.0, +56.0
S44: +21.3, +77.2
S37: +23.1, +79.1
S45: +25.4, +81.3
S33: +25.9, +81.8
S62: +28.1, +84.0
S71: +29.0, +84.9
S57: +29.4, +85.4
In static DFT Sr3Sn2Mo7O28 lies 56.0 meV/atom above SrMoO4, MoO3 and SnO2, which are DFT's lowest mixture of the solids that the potential put in a mixture at any temperature. With the potential's free energies shifted by DFT, the lowest polymorph with DFT and its free energy above the products in meV per atom are F1 at +55.6 at 100 K, F1 at +55.8 at 300 K, F1 at +55.9 at 450 K, F1 at +56.2 at 600 K and S33 at +47.5 at 900 K. On that basis, at 100, 300, 450, 600 and 900 K Sr3Sn2Mo7O28 is unstable, and would split into MoO3, SnO2 and SrMoO4.

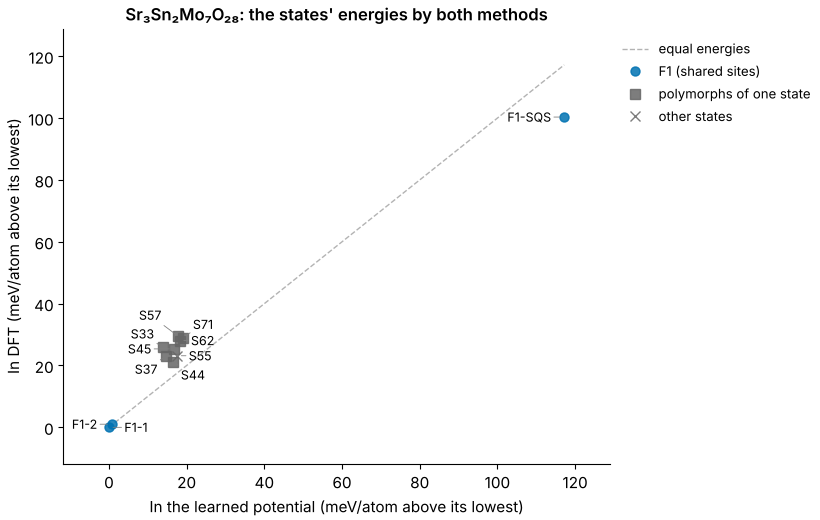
The static energies of the 11 states relaxed in r²SCAN+rVV10 against the learned potential's, by polymorph. Both put F1-1 lowest. After a common shift the two differ by 7.9 meV/atom, as a root mean square.

## Each polymorph's properties

Each polymorph has its own properties, averaged over its own orderings and no others. An ordering's share is the potential's, for all the orderings that it stands for, times the Boltzmann factor of what DFT changes in the energy of its cell. Where one ordering's DFT energy is rough, its polymorph keeps the potential's shares, and DFT moves no weight. An error of 1 meV per atom in a large cell is several kT, so DFT's shares can fall on one ordering by chance, and the average under the potential's own shares follows in brackets. The spread is that over the orderings. The polymorphs' properties are for static structures, with no thermal expansion and no shift of the gap by vibrations.

Polymorph F1 at 100 K: F1-1 99%. That is 1.0 effective orderings, and DFT moved 3.3% of the weight.
volume: 12.85 Å³/atom, spread 0.01 (12.85)
r²SCAN+rVV10 gap: 2.803 eV, spread 0.023 (2.795)
r²SCAN+rVV10 direct gap: 2.837 eV, spread 0.026 (2.828)
gap in the hybrid: 4.658 eV, spread 0.026 (4.649)
mean inverse hole mass: 0.17 per electron mass, spread 0.01 (0.17)
mean inverse electron mass: 0.30 per electron mass, spread 0.02 (0.30)
framework's ε∞: 4.43

Polymorph F1 at 200 K: F1-1 91%, F1-2 8.8%. That is 1.2 effective orderings, and DFT moved 8.6% of the weight.
volume: 12.84 Å³/atom, spread 0.04 (12.83)
r²SCAN+rVV10 gap: 2.784 eV, spread 0.068 (2.764)
r²SCAN+rVV10 direct gap: 2.816 eV, spread 0.078 (2.792)
gap in the hybrid: 4.637 eV, spread 0.077 (4.614)
mean inverse hole mass: 0.18 per electron mass, spread 0.03 (0.19)
mean inverse electron mass: 0.31 per electron mass, spread 0.05 (0.33)
framework's ε∞: 4.43, over 91% of the weight

Polymorph F1 at 300 K: F1-1 83%, F1-2 17%. That is 1.4 effective orderings, and DFT moved 8.7% of the weight.
volume: 12.83 Å³/atom, spread 0.06 (12.82)
r²SCAN+rVV10 gap: 2.764 eV, spread 0.090 (2.743)
r²SCAN+rVV10 direct gap: 2.792 eV, spread 0.104 (2.768)
gap in the hybrid: 4.614 eV, spread 0.103 (4.590)
mean inverse hole mass: 0.19 per electron mass, spread 0.04 (0.20)
mean inverse electron mass: 0.33 per electron mass, spread 0.07 (0.34)
framework's ε∞: 4.43, over 83% of the weight

Polymorph F1 at 450 K: F1-1 74%, F1-2 26%. That is 1.6 effective orderings, and DFT moved 7.2% of the weight.
volume: 12.82 Å³/atom, spread 0.06 (12.81)
r²SCAN+rVV10 gap: 2.743 eV, spread 0.105 (2.725)
r²SCAN+rVV10 direct gap: 2.768 eV, spread 0.120 (2.749)
gap in the hybrid: 4.590 eV, spread 0.119 (4.570)
mean inverse hole mass: 0.20 per electron mass, spread 0.05 (0.21)
mean inverse electron mass: 0.34 per electron mass, spread 0.08 (0.35)
framework's ε∞: 4.43, over 74% of the weight

Polymorph F1 at 600 K: F1-1 69%, F1-2 31%. That is 1.8 effective orderings, and DFT moved 5.8% of the weight.
volume: 12.81 Å³/atom, spread 0.07 (12.80)
r²SCAN+rVV10 gap: 2.730 eV, spread 0.111 (2.716)
r²SCAN+rVV10 direct gap: 2.754 eV, spread 0.127 (2.738)
gap in the hybrid: 4.575 eV, spread 0.126 (4.559)
mean inverse hole mass: 0.20 per electron mass, spread 0.05 (0.21)
mean inverse electron mass: 0.35 per electron mass, spread 0.08 (0.36)
framework's ε∞: 4.43, over 69% of the weight

Polymorph F1 at 750 K: F1-1 65%, F1-2 35%. That is 1.8 effective orderings, and DFT moved 4.8% of the weight.
volume: 12.80 Å³/atom, spread 0.07 (12.80)
r²SCAN+rVV10 gap: 2.722 eV, spread 0.114 (2.710)
r²SCAN+rVV10 direct gap: 2.744 eV, spread 0.130 (2.731)
gap in the hybrid: 4.566 eV, spread 0.130 (4.553)
mean inverse hole mass: 0.21 per electron mass, spread 0.05 (0.21)
mean inverse electron mass: 0.36 per electron mass, spread 0.09 (0.37)
framework's ε∞: 4.43, over 65% of the weight

Polymorph F1 at 900 K: F1-1 63%, F1-2 37%. That is 1.9 effective orderings, and DFT moved 4.1% of the weight.
volume: 12.80 Å³/atom, spread 0.07 (12.79)
r²SCAN+rVV10 gap: 2.716 eV, spread 0.115 (2.706)
r²SCAN+rVV10 direct gap: 2.738 eV, spread 0.132 (2.727)
gap in the hybrid: 4.559 eV, spread 0.131 (4.548)
mean inverse hole mass: 0.21 per electron mass, spread 0.06 (0.21)
mean inverse electron mass: 0.36 per electron mass, spread 0.09 (0.37)
framework's ε∞: 4.43, over 63% of the weight

Polymorph F1 at 1050 K: F1-1 61%, F1-2 39%. That is 1.9 effective orderings, and DFT moved 3.6% of the weight.
volume: 12.80 Å³/atom, spread 0.07 (12.79)
r²SCAN+rVV10 gap: 2.712 eV, spread 0.117 (2.703)
r²SCAN+rVV10 direct gap: 2.733 eV, spread 0.133 (2.723)
gap in the hybrid: 4.555 eV, spread 0.133 (4.545)
mean inverse hole mass: 0.21 per electron mass, spread 0.06 (0.22)
mean inverse electron mass: 0.36 per electron mass, spread 0.09 (0.37)
framework's ε∞: 4.43, over 61% of the weight

Polymorph F1 at 1200 K: F1-1 60%, F1-2 40%. That is 1.9 effective orderings, and DFT moved 3.1% of the weight.
volume: 12.80 Å³/atom, spread 0.07 (12.79)
r²SCAN+rVV10 gap: 2.709 eV, spread 0.117 (2.701)
r²SCAN+rVV10 direct gap: 2.729 eV, spread 0.134 (2.721)
gap in the hybrid: 4.551 eV, spread 0.133 (4.543)
mean inverse hole mass: 0.21 per electron mass, spread 0.06 (0.22)
mean inverse electron mass: 0.37 per electron mass, spread 0.09 (0.37)
framework's ε∞: 4.43, over 60% of the weight

Polymorph F1 at 1500 K: F1-1 58%, F1-2 42%. That is 1.9 effective orderings, and DFT moved 2.5% of the weight.
volume: 12.79 Å³/atom, spread 0.07 (12.79)
r²SCAN+rVV10 gap: 2.704 eV, spread 0.118 (2.698)
r²SCAN+rVV10 direct gap: 2.724 eV, spread 0.135 (2.717)
gap in the hybrid: 4.546 eV, spread 0.134 (4.539)
mean inverse hole mass: 0.22 per electron mass, spread 0.06 (0.22)
mean inverse electron mass: 0.37 per electron mass, spread 0.09 (0.37)
framework's ε∞: 4.43, over 58% of the weight

Polymorph F1 at 1800 K: F1-1 56%, F1-2 44%. That is 2.0 effective orderings, and DFT moved 2.1% of the weight.
volume: 12.79 Å³/atom, spread 0.07 (12.79)
r²SCAN+rVV10 gap: 2.701 eV, spread 0.118 (2.696)
r²SCAN+rVV10 direct gap: 2.720 eV, spread 0.136 (2.715)
gap in the hybrid: 4.542 eV, spread 0.135 (4.536)
mean inverse hole mass: 0.22 per electron mass, spread 0.06 (0.22)
mean inverse electron mass: 0.37 per electron mass, spread 0.09 (0.38)
framework's ε∞: 4.43, over 56% of the weight

Polymorph S44, which is taken as one ordered structure:
volume: 13.50 Å³/atom
r²SCAN+rVV10 gap: 2.702 eV
r²SCAN+rVV10 direct gap: 2.702 eV
gap in the hybrid: 4.564 eV
mean inverse hole mass: 0.08 per electron mass
mean inverse electron mass: 0.20 per electron mass

Polymorph S37, which is taken as one ordered structure:
volume: 16.59 Å³/atom
r²SCAN+rVV10 gap: 3.885 eV
r²SCAN+rVV10 direct gap: 3.946 eV
gap in the hybrid: 5.807 eV
mean inverse hole mass: 0.12 per electron mass
mean inverse electron mass: 0.18 per electron mass

Polymorph S45, which is taken as one ordered structure:
volume: 16.48 Å³/atom
r²SCAN+rVV10 gap: 3.803 eV
r²SCAN+rVV10 direct gap: 3.825 eV
gap in the hybrid: 5.717 eV
mean inverse hole mass: 0.16 per electron mass
mean inverse electron mass: 0.32 per electron mass

Polymorph S33, which is taken as one ordered structure:
volume: 16.63 Å³/atom
r²SCAN+rVV10 gap: 3.789 eV
r²SCAN+rVV10 direct gap: 3.804 eV
gap in the hybrid: 5.716 eV
mean inverse hole mass: 0.10 per electron mass
mean inverse electron mass: 0.19 per electron mass

Polymorph S62, which is taken as one ordered structure:
volume: 16.10 Å³/atom
r²SCAN+rVV10 gap: 3.734 eV
r²SCAN+rVV10 direct gap: 3.734 eV
gap in the hybrid: 5.652 eV
mean inverse hole mass: 0.14 per electron mass
mean inverse electron mass: 0.21 per electron mass

Polymorph S71, which is taken as one ordered structure:
volume: 16.27 Å³/atom
r²SCAN+rVV10 gap: 3.777 eV
r²SCAN+rVV10 direct gap: 3.818 eV
gap in the hybrid: 5.686 eV
mean inverse hole mass: 0.08 per electron mass
mean inverse electron mass: 0.30 per electron mass

Polymorph S57, which is taken as one ordered structure:
volume: 16.57 Å³/atom
r²SCAN+rVV10 gap: 3.596 eV
r²SCAN+rVV10 direct gap: 3.613 eV
gap in the hybrid: 5.513 eV
mean inverse hole mass: 0.12 per electron mass
mean inverse electron mass: 0.24 per electron mass

The average r²SCAN+rVV10 gap of polymorph F1 at 300 K, as each ordering's share times its value:
F1-1: 0.8257 × 2.805 = 2.3162
F1-2: 0.1743 × 2.566 = 0.4473
The sum is 2.7635 over shares of 1.0000, which gives 2.763 eV.

The average r²SCAN+rVV10 gap of polymorph F1 at 900 K, as each ordering's share times its value:
F1-1: 0.6268 × 2.805 = 1.7582
F1-2: 0.3732 × 2.566 = 0.9578
The sum is 2.7160 over shares of 1.0000, which gives 2.716 eV.

The mean density of states of polymorph F1 at 300 K, per eV and atom, every 0.2 eV from -8 eV, with each ordering's valence top or Fermi level at 0:
0.00 0.00 0.01 0.07 0.14 0.10 0.11 0.06 0.01 0.03 0.12 0.29 0.35 0.44 0.48 0.54 0.59 0.66 0.72 0.80 0.76 0.81 0.75 0.71 0.63 0.58 0.56 0.50 0.60 0.75 0.79 0.89 0.93 0.96 1.01 1.10 1.04 0.93 0.72 0.32 0.13 0.01 0.00 0.00 0.00 0.00 0.00 0.00 0.00 0.00 0.00 0.00 0.00 0.04 0.19 0.30 0.41 0.47 0.58 0.78 0.65 0.58 0.53 0.30 0.35 0.14 0.12 0.09 0.16 0.11 0.13 0.18 0.31 0.21 0.29 0.23 0.28 0.30 0.31 0.38 0.27 0.23 0.27 0.28 0.35 0.38 0.39

The mean density of states of polymorph F1 at 900 K, per eV and atom, every 0.2 eV from -8 eV, with each ordering's valence top or Fermi level at 0:
0.00 0.00 0.00 0.06 0.13 0.12 0.10 0.06 0.02 0.04 0.11 0.30 0.37 0.45 0.46 0.54 0.57 0.65 0.72 0.80 0.77 0.80 0.75 0.72 0.63 0.59 0.55 0.51 0.61 0.73 0.76 0.87 0.91 0.99 1.05 1.10 1.04 0.92 0.72 0.32 0.12 0.01 0.00 0.00 0.00 0.00 0.00 0.00 0.00 0.00 0.00 0.00 0.00 0.07 0.21 0.30 0.40 0.48 0.58 0.76 0.64 0.55 0.50 0.35 0.35 0.16 0.11 0.09 0.15 0.09 0.11 0.18 0.30 0.22 0.29 0.23 0.28 0.29 0.31 0.38 0.27 0.24 0.29 0.28 0.34 0.37 0.40

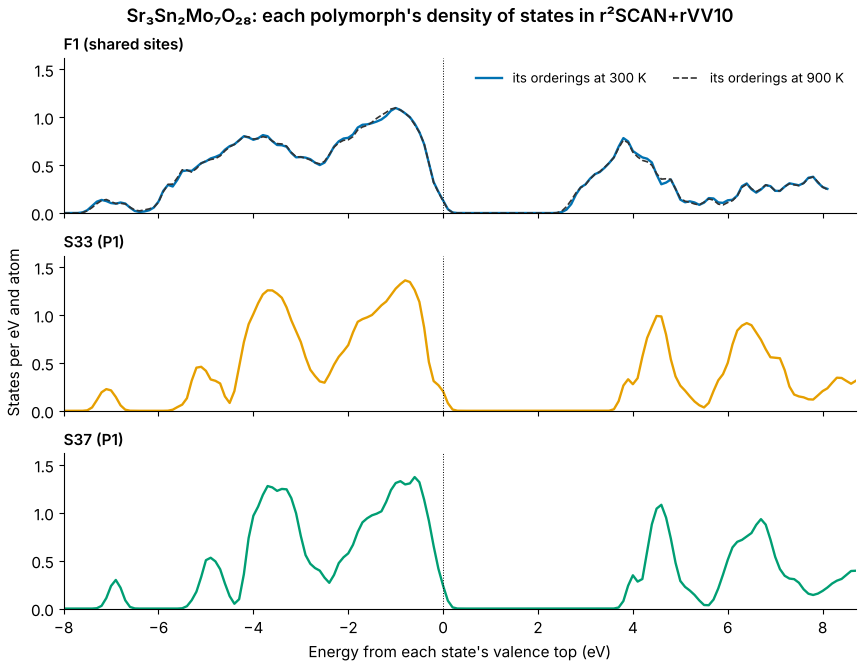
The density of states of F1, S33 and S37, the lowest 3 polymorphs in the potential at 300 K that have DFT. F1 is averaged over its own static orderings, as weighted at 300 and 900 K. Each state's valence top is put at 0, and each is smeared by 0.1 eV.
